# Isotope shifts of the vibrations: K2Ca2Ge3F18, polymorph F3-1

The nominal charges in K2Ca2Ge3F18 are K +1, Ca +2, Ge +4 and F -1.

The modes are from r²SCAN+rVV10, in our DFT code.

Changing an isotope changes the masses and leaves the force constants alone, so the shifts show which atoms each line belongs to. The dynamical matrix was built again from the force constants that were calculated for the vibrations at Γ, with each of the elements below in turn given another mass, and modes were paired by the overlap of their eigenvectors. A star marks a pair whose squared overlap is under 0.7, where the new mass mixes neighbouring modes and the shift means little. The masses are physical constants.

| Element | Usual mass (amu) | Substituted mass (amu) |
| --- | --- | --- |
| K | 39.098 | 40.962 |
| Ca | 40.078 | 43.955 |
| Ge | 72.630 | 75.921 |

| cm⁻¹ | Symmetry | K's share (%), and shift with ⁴¹K (cm⁻¹) | Ca's share (%), and shift with ⁴⁴Ca (cm⁻¹) | Ge's share (%), and shift with ⁷⁶Ge (cm⁻¹) |
| --- | --- | --- | --- | --- |
| 44.0 | Bg | 5, -0.06 | 4, -0.08 | 14, -0.15 |
| 46.2 | Bu | 10, -0.12 | 1, -0.01 | 10, -0.10 |
| 47.1 | Bg | 13, -0.14 | 5, -0.10 | 16, -0.17 |
| 47.3 | Ag | 3, -0.04 | 10, -0.23 | 31, -0.33 |
| 48.9 | Au | 33, -0.38 | 3, -0.08 | 20, -0.22 |
| 50.9 | Bu | 37, -0.43 | 3, -0.07 | 14, -0.16 |
| 54.3 | Au | 24, -0.31 | 1, -0.02 | 24, -0.29 |
| 56.7 | Ag | 35, -0.47 | 4, -0.10 | 13, -0.17 |
| 64.4 | Bg | 5, -0.08 | 6, -0.19 | 33, -0.47 |
| 66.8 | Au | 5, -0.08 | 1, -0.04 | 17, -0.25 |
| 70.1 | Ag | 12, -0.20 | 1, -0.05 | 16, -0.26 |
| 76.2 | Ag | 20, -0.37 | 4, -0.14 | 8, -0.14 |
| 79.7 | Bu | 22, -0.41 | 4, -0.17 | 25, -0.45 |
| 82.8 | Bg | 57, -1.12 | 3, -0.11 | 3, -0.05 |
| 83.8 | Au | 5, -0.10 | 5, -0.22 | 19, -0.37 |
| 84.6 | Ag | 21, -0.42 | 4, -0.15 | 6, -0.11 |
| 94.5 | Bg | 36, -0.81 | 0, -0.02 | 10, -0.21 |
| 94.6 | Au | 22, -0.54 | 2, -0.11 | 28, -0.60 |
| 96.3 | Bu | 31, -0.72 | 1, -0.04 | 24, -0.52 |
| 96.7 | Au | 29, -0.62 | 8, -0.35 | 14, -0.30 |
| 98.8 | Bu | 36, -0.82 | 6, -0.27 | 7, -0.15 |
| 99.5 | Ag | 54, -1.24 | 0, -0.02 | 12, -0.27 |
| 102.3 | Bg | 46, -1.10 | 4, -0.22 | 4, -0.08 |
| 103.2 | Au | 15, -0.34 | 6, -0.31 | 33, -0.77 |
| 106.3 | Bu | 7, -0.18 | 1, -0.06 | 39, -0.93 |
| 107.3 | Au | 40, -0.98 | 2, -0.09 | 12, -0.27 |
| 110.3 | Ag | 38, -0.97 | 1, -0.06 | 11, -0.27 |
| 111.4 | Bg | 16, -0.38 | 7, -0.38 | 21, -0.52 |
| 116.7 | Bu | 20, -0.58 | 5, -0.30 | 4, -0.10 |
| 117.5 | Ag | 11, -0.31 | 6, -0.37 | 3, -0.07 |
| 121.6 | Bg | 13, -0.34 | 4, -0.23 | 3, -0.08 |
| 125.1 | Bu | 39, -1.05 | 5, -0.30 | 7, -0.18 |
| 131.9 | Bg | 3, -0.07 | 12, -0.80 | 4, -0.12 |
| 132.0 | Au | 41, -1.22 | 1, -0.07 | 10, -0.29 |
| 132.5 | Ag | 2, -0.05 | 3, -0.21 | 3, -0.09 |
| 138.5 | Bg | 7, -0.22 | 1, -0.10 | 3, -0.09 |
| 141.7 | Ag | 27, -0.86 | 4, -0.26 | 1, -0.03 |
| 143.9 | Au | 4, -0.13 | 4, -0.31 | 14, -0.45 |
| 147.8 | Bu | 14, -0.54 | 3, -0.19 | 35, -1.16 |
| 148.6 | Bg | 40, -1.43 | 3, -0.22 | 4, -0.12 |
| 149.1 | Ag | 38, -1.35 | 3, -0.24 | 3, -0.11 |
| 159.2 | Bg | 50, -1.73 | 4, -0.35 | 1, -0.02 |
| 159.4 | Ag | 22, -0.72 | 6, -0.48 | 6, -0.22 |
| 162.0 | Bu | 51, -1.83 | 3, -0.22 | 7, -0.23 |
| 164.8 | Au | 55, -2.07 | 5, -0.39 | 7, -0.25 |
| 198.5 | Bu | 2, -0.08 | 37, -3.63 | 1, -0.02 |
| 198.6 | Au | 3, -0.14 | 51, -4.85 | 3, -0.14 |
| 199.9 | Au | 2, -0.06 | 49, -4.81 | 2, -0.09 |
| 203.5 | Ag | 6, -0.28 | 58, -5.60 | 1, -0.03 |
| 211.3 | Bu | 2, -0.08 | 2, -0.03 | 1, -0.03 |
| 211.9 | Bg | 1, -0.04 | 12, -3.25* | 0, -0.02 |
| 212.7 | Au | 0, -0.01 | 2, -0.23 | 2, -0.08 |
| 213.8 | Ag | 5, -0.24 | 35, -5.31 | 0, -0.01 |
| 214.3 | Bu | 1, -0.03 | 37, -4.36 | 4, -0.18 |
| 214.9 | Bg | 0, -0.02 | 37, -1.86* | 0, -0.01 |
| 216.7 | Au | 7, -0.31 | 22, -2.35 | 2, -0.11 |
| 219.9 | Ag | 0, -0.02 | 45, -2.61 | 2, -0.08 |
| 221.9 | Bu | 1, -0.04 | 19, -1.35 | 1, -0.05 |
| 225.6 | Au | 1, -0.04 | 24, -1.86 | 1, -0.05 |
| 226.6 | Ag | 3, -0.14 | 19, -1.94 | 1, -0.04 |
| 230.0 | Bu | 1, -0.06 | 38, -4.38 | 2, -0.13 |
| 234.0 | Bg | 0, -0.01 | 39, -4.56 | 6, -0.31 |
| 242.0 | Au | 0, 0.00 | 4, -0.39 | 2, -0.09 |
| 243.1 | Bu | 1, -0.04 | 11, -1.19 | 2, -0.11 |
| 243.4 | Bg | 5, -0.26 | 43, -5.04 | 2, -0.10 |
| 251.9 | Au | 2, -0.10 | 7, -0.75 | 0, -0.01 |
| 256.6 | Ag | 1, -0.07 | 14, -1.61 | 0, -0.02 |
| 256.8 | Bu | 0, -0.01 | 20, -2.31 | 4, -0.25 |
| 259.6 | Bg | 0, -0.03 | 38, -3.91 | 4, -0.21 |
| 262.1 | Bu | 0, -0.02 | 13, -1.06 | 0, -0.02 |
| 267.4 | Bg | 0, -0.02 | 23, -2.62 | 3, -0.17 |
| 272.0 | Au | 0, -0.01 | 7, -0.82 | 7, -0.41 |
| 280.3 | Bu | 1, -0.04 | 22, -2.79 | 8, -0.50 |
| 280.8 | Ag | 0, -0.03 | 34, -4.32 | 2, -0.10 |
| 289.9 | Au | 0, -0.03 | 27, -3.97 | 11, -0.74 |
| 305.7 | Ag | 0, -0.01 | 1, -0.13 | 20, -1.53 |
| 306.4 | Au | 0, -0.01 | 4, -0.65 | 17, -1.19 |
| 308.4 | Ag | 0, -0.01 | 12, -1.43 | 22, -1.44 |
| 308.7 | Bg | 0, -0.01 | 6, -0.81 | 12, -0.95 |
| 311.8 | Au | 0, -0.01 | 14, -1.60 | 31, -2.17 |
| 313.8 | Ag | 0, 0.00 | 1, -0.10 | 5, -0.29 |
| 314.5 | Bu | 0, -0.01 | 8, -1.02 | 29, -2.09 |
| 317.4 | Bu | 0, -0.02 | 2, -0.24 | 6, -0.46 |
| 319.2 | Bg | 0, -0.01 | 2, -0.29 | 6, -0.63 |
| 321.3 | Bg | 1, -0.05 | 5, -0.68 | 17, -1.06 |
| 323.0 | Bu | 0, -0.01 | 4, -0.53 | 12, -0.90 |
| 324.1 | Bg | 0, -0.03 | 4, -0.45 | 5, -0.26 |
| 326.2 | Au | 0, -0.02 | 1, -0.08 | 8, -0.57 |
| 327.1 | Ag | 0, -0.01 | 2, -0.28 | 5, -0.32 |
| 332.0 | Bu | 0, -0.01 | 4, -0.51 | 34, -2.37 |
| 333.3 | Bg | 0, 0.00 | 0, -0.03 | 4, -0.31 |
| 333.9 | Au | 0, -0.01 | 9, -1.21 | 36, -2.61 |
| 335.7 | Ag | 0, 0.00 | 3, -0.40 | 6, -0.43 |
| 339.2 | Bu | 0, -0.01 | 2, -0.26 | 32, -2.43 |
| 343.0 | Au | 0, -0.01 | 4, -0.56 | 20, -1.47 |
| 348.0 | Bu | 0, -0.01 | 2, -0.33 | 23, -1.72 |
| 348.6 | Ag | 0, -0.01 | 5, -0.71 | 17, -1.26 |
| 352.5 | Bg | 0, -0.02 | 4, -0.62 | 16, -1.24 |
| 353.9 | Au | 1, -0.05 | 1, -0.13 | 28, -2.19 |
| 365.9 | Ag | 0, -0.02 | 9, -1.44 | 8, -0.74 |
| 367.8 | Bg | 0, -0.01 | 8, -1.20 | 4, -0.30 |
| 371.0 | Au | 0, -0.03 | 6, -1.00 | 14, -1.15 |
| 372.8 | Ag | 0, -0.02 | 5, -0.68 | 8, -0.59 |
| 373.7 | Bu | 1, -0.05 | 7, -1.17 | 25, -2.07 |
| 379.8 | Au | 1, -0.05 | 7, -1.06 | 18, -1.50 |
| 383.2 | Bg | 0, -0.03 | 2, -0.36 | 16, -1.36 |
| 387.2 | Ag | 0, -0.02 | 8, -1.26 | 14, -1.15 |
| 392.4 | Bu | 0, -0.01 | 2, -0.53 | 17, -1.47 |
| 396.4 | Bu | 0, -0.01 | 13, -2.06 | 8, -0.71 |
| 396.6 | Au | 0, -0.01 | 7, -1.20 | 14, -1.24 |
| 412.4 | Bg | 0, -0.02 | 15, -2.68 | 5, -0.49 |
| 460.3 | Bu | 0, -0.01 | 1, -0.11 | 2, -0.19 |
| 460.9 | Bg | 0, -0.01 | 0, -0.07 | 2, -0.21 |
| 464.3 | Ag | 0, -0.01 | 1, -0.21 | 3, -0.28 |
| 470.0 | Au | 0, -0.01 | 2, -0.40 | 3, -0.32 |
| 485.6 | Ag | 0, 0.00 | 0, -0.10 | 1, -0.10 |
| 487.8 | Bg | 0, -0.01 | 0, -0.09 | 1, -0.09 |
| 488.3 | Au | 0, 0.00 | 0, -0.07 | 1, -0.14 |
| 488.6 | Bu | 0, -0.01 | 1, -0.15 | 1, -0.12 |
| 493.3 | Ag | 0, 0.00 | 0, -0.07 | 0, -0.03 |
| 495.1 | Bg | 0, -0.01 | 1, -0.22 | 0, -0.03 |
| 505.9 | Ag | 0, -0.01 | 1, -0.13 | 0, -0.04 |
| 506.7 | Bg | 0, -0.01 | 1, -0.25 | 0, -0.01 |
| 574.1 | Au | 0, 0.00 | 0, -0.02 | 19, -2.41 |
| 574.2 | Bu | 0, 0.00 | 0, -0.01 | 20, -2.51 |
| 575.3 | Ag | 0, 0.00 | 0, -0.02 | 19, -2.41 |
| 575.8 | Bg | 0, 0.00 | 0, -0.01 | 20, -2.53 |
| 590.6 | Au | 0, 0.00 | 0, -0.04 | 23, -2.95 |
| 591.0 | Bu | 0, 0.00 | 0, -0.06 | 22, -2.85 |
| 599.3 | Ag | 0, 0.00 | 0, -0.05 | 23, -3.01 |
| 604.8 | Au | 0, 0.00 | 0, -0.07 | 22, -2.84 |
| 610.1 | Bu | 0, 0.00 | 0, -0.06 | 25, -3.29 |
| 614.2 | Bu | 0, -0.01 | 0, -0.05 | 26, -3.43 |
| 615.7 | Au | 0, -0.01 | 0, -0.02 | 25, -3.34 |
| 628.4 | Au | 0, -0.01 | 1, -0.14 | 29, -3.97 |
| 631.0 | Ag | 0, -0.01 | 0, -0.05 | 22, -3.17 |
| 634.3 | Bu | 0, -0.01 | 0, -0.13 | 16, -2.47 |
| 634.5 | Bg | 0, -0.01 | 0, -0.14 | 1, -0.12 |
| 635.5 | Ag | 0, 0.00 | 0, -0.12 | 2, -0.20 |
| 639.5 | Bg | 0, -0.01 | 1, -0.29 | 8, -1.31 |
| 644.1 | Au | 0, -0.01 | 0, -0.12 | 5, -0.62 |
| 644.3 | Ag | 0, -0.01 | 1, -0.15 | 6, -0.77 |
| 646.6 | Bu | 0, 0.00 | 1, -0.27 | 17, -2.18 |
| 651.5 | Bg | 0, -0.01 | 0, -0.11 | 22, -2.97 |
| 656.8 | Au | 0, -0.03 | 0, -0.03 | 30, -4.22 |
| 660.4 | Bg | 0, -0.01 | 1, -0.39 | 29, -4.18 |
| 669.6 | Bu | 0, 0.00 | 0, -0.06 | 29, -4.18 |

For a small change of mass, or a mode that the element dominates, and unless the mode mixes with a near one of its own symmetry, a shift is close to ω[√(1 − s(1 − m/m′)) − 1], where m and m′ are the two masses and s is the element's share of the kinetic energy. That is exact for a diatomic molecule, and for any mode to first order in the change of mass. For the mode at 203 cm⁻¹ (Ag) with ⁴⁴Ca that is 203.5 × [√(1 − 0.585 × 0.0882) − 1] = -5.32 cm⁻¹, against -5.60 from the whole matrix. The shifts are harmonic, and leave out the change of volume and the disorder of a mixture of isotopes.

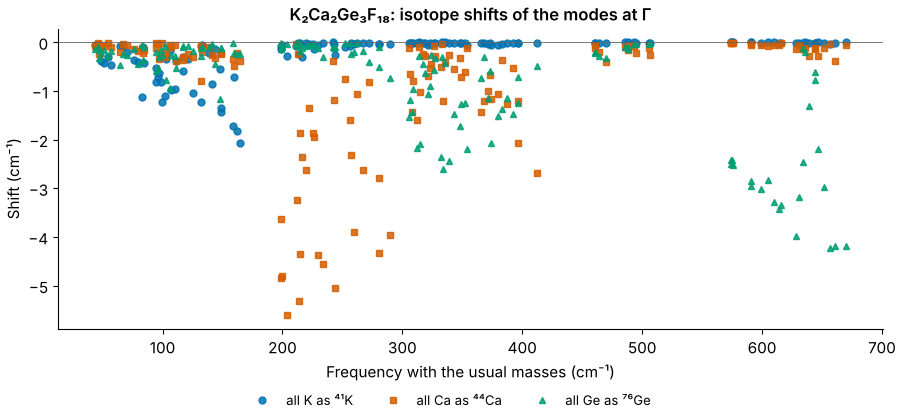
How far each real mode at Γ of polymorph F3-1 of K2Ca2Ge3F18 moves when all atoms of one element are given another isotope's mass.
